# The search for the structures of KRbTlP3O9

The nominal charges in KRbTlP3O9 are K +1, Rb +1, Tl +1, P +5 and O -2. A search relaxed 30846 starts, in cells of up to 60 atoms, and found 3252 distinct states, numbered from the lowest. These energies come from a learned interatomic potential, not from DFT, and are for static structures at zero pressure. They are in meV per atom above the lowest state. A structure is given by its space group, its conventional cell in Å and degrees, and one atom of each site, with its Wyckoff position and fractional coordinates. Wave vectors and meshes refer to the primitive cell that was calculated, which isn't always the one printed. An atom's neighbours are those within 1.2 times the distance of its nearest, with each distance scaled by the two atoms' covalent radii, and any within the sum of those radii.

## The course of the search

Of the states, 1205 lie within 5 meV/atom of the lowest, 1655 within 10, 1882 within 25, 2190 within 50 and 2777 within 100. After the first search, 3 more lineages each began from starts of their own, and then all were merged. Before the merger the first search ended at +4.3 meV/atom, and the others at +0.2, 0.0 and 0.0. No start reached the lowest state directly: it came from changing or reordering another. Within 50 meV/atom of it, starts reached 2185 states, 1610 of them only once and 197 twice. By the Chao1 estimate about 6542 more in that range were missed.

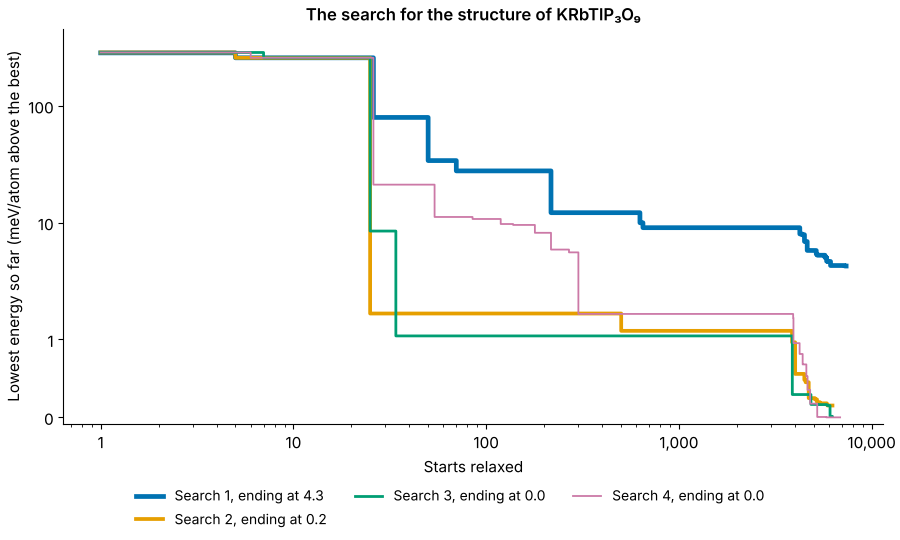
The lowest energy against the number of starts in 4 independent searches, which ended at 4.3, 0.2, 0.0 and 0.0 meV/atom above the lowest state. They were then merged, and 3,960 more starts, not shown, found nothing lower. The energy axis is linear up to 1 meV/atom and logarithmic above.

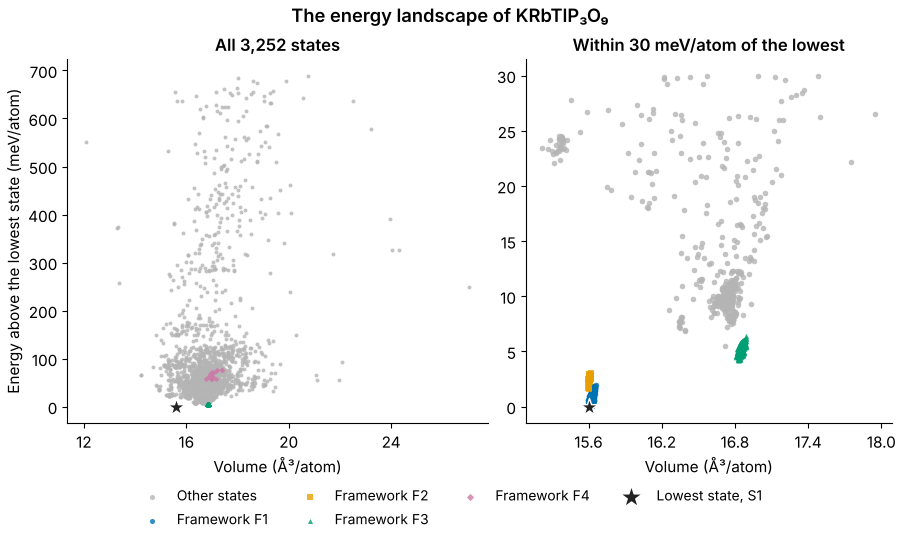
The energy and volume of the 3,252 states that the search relaxed fully, of which 1,921 lie within 30 meV/atom of the lowest. The lowest, S1, has space group P1 and 15.61 Å³/atom. Only the lower starts were followed to the end, so high states are under-counted. A framework's colour marks any state that loosely matches its geometry, in a cell of any size.

## The low-lying structures

S1, with 60 atoms in the cell that was calculated:
P1; a 7.613, b 10.399, c 11.932, α 85.5, β 84.6, γ 86.9
K 0.525 0.190 0.590
K 0.200 0.524 0.590
K 0.803 0.475 0.409
K 0.477 0.808 0.407
Rb 0.935 0.284 0.088
Rb 0.602 0.618 0.096
Rb 0.403 0.378 0.904
Rb 0.868 0.860 0.591
Tl 0.732 0.039 0.906
Tl 0.132 0.141 0.408
Tl 0.274 0.956 0.090
Tl 0.070 0.707 0.911
P 0.287 0.889 0.676
P 0.453 0.226 0.182
P 0.380 0.434 0.330
P 0.207 0.108 0.813
P 0.943 0.233 0.674
P 0.118 0.548 0.184
P 0.063 0.766 0.323
P 0.882 0.448 0.815
P 0.620 0.561 0.669
P 0.798 0.893 0.186
P 0.711 0.107 0.327
P 0.543 0.768 0.820
O 0.481 0.866 0.719
O 0.481 0.365 0.225
O 0.184 0.459 0.291
O 0.180 0.966 0.775
O 0.847 0.112 0.674
O 0.262 0.204 0.181
O 0.794 0.232 0.330
O 0.398 0.130 0.812
O 0.309 0.975 0.570
O 0.574 0.214 0.078
O 0.362 0.342 0.432
O 0.086 0.124 0.916
O 0.141 0.200 0.708
O 0.153 0.691 0.217
O 0.865 0.800 0.289
O 0.851 0.305 0.780
O 0.534 0.437 0.666
O 0.926 0.530 0.188
O 0.468 0.557 0.334
O 0.075 0.467 0.812
O 0.961 0.324 0.572
O 0.236 0.526 0.081
O 0.045 0.678 0.426
O 0.765 0.467 0.919
O 0.816 0.538 0.709
O 0.821 0.035 0.226
O 0.517 0.129 0.283
O 0.518 0.629 0.775
O 0.200 0.765 0.677
O 0.608 0.868 0.185
O 0.161 0.886 0.320
O 0.733 0.791 0.825
O 0.636 0.653 0.568
O 0.921 0.883 0.082
O 0.689 0.017 0.430
O 0.418 0.776 0.923
Rb has 7 O at 2.82–3.19 Å; K has 7 O at 2.72–3.15 Å; Tl has 7 O at 2.80–3.18 Å; P has 4 O at 1.48–1.61 Å.
Volume 15.61 Å³/atom. Energy 0.0 meV/atom.
By those neighbours, the Rb polyhedra share edges with one another and form isolated groups; the K polyhedra share edges with one another and form chains; the Tl polyhedra share edges with one another and form isolated groups; the P polyhedra share corners with one another and form chains. All the bonds between cations and anions together form a three-dimensional network.

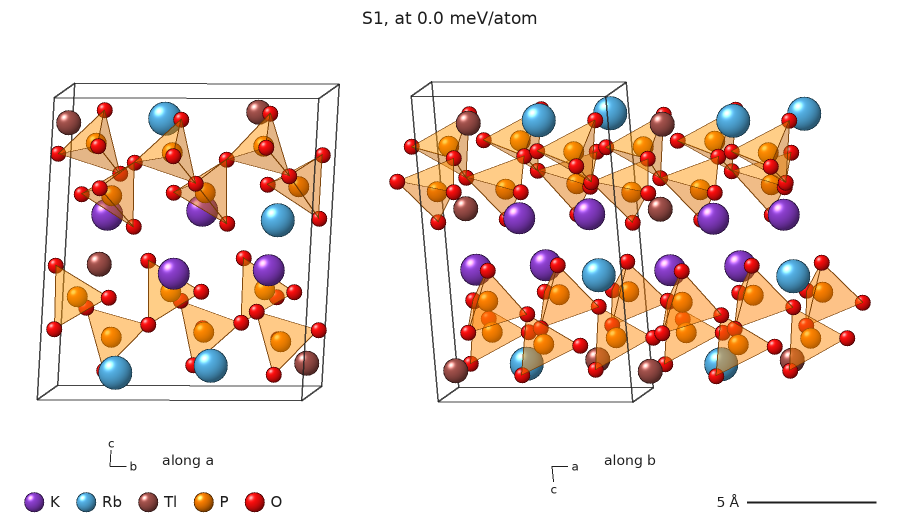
S1, at 0.0 meV/atom, seen along a (left) and along b (right), with its conventional cell outlined. Polyhedra are drawn round P, and the bonds of Rb, K and Tl are left out.

S2, with 60 atoms in the cell that was calculated:
P-1; a 7.614, b 10.397, c 11.924, α 85.5, β 84.6, γ 86.9
K 2i 0.524 0.191 0.591
K 2i 0.199 0.526 0.590
Rb 2i 0.935 0.285 0.087
Rb 2i 0.596 0.618 0.098
Tl 2i 0.725 0.042 0.906
Tl 2i 0.129 0.139 0.410
P 2i 0.290 0.892 0.674
P 2i 0.452 0.228 0.181
P 2i 0.376 0.434 0.332
P 2i 0.204 0.108 0.814
P 2i 0.938 0.234 0.677
P 2i 0.116 0.549 0.185
O 2i 0.483 0.870 0.718
O 2i 0.479 0.367 0.226
O 2i 0.180 0.460 0.291
O 2i 0.180 0.965 0.775
O 2i 0.839 0.114 0.680
O 2i 0.261 0.205 0.180
O 2i 0.794 0.233 0.327
O 2i 0.394 0.133 0.814
O 2i 0.312 0.981 0.571
O 2i 0.572 0.219 0.077
O 2i 0.356 0.341 0.433
O 2i 0.081 0.121 0.917
O 2i 0.136 0.200 0.710
O 2i 0.152 0.692 0.217
O 2i 0.537 0.443 0.663
O 2i 0.923 0.532 0.188
O 2i 0.955 0.323 0.574
O 2i 0.232 0.527 0.081
Rb has 7 O at 2.86–3.09 Å; K has 7 O at 2.72–3.15 Å; Tl has 7 O at 2.82–3.20 Å; P has 4 O at 1.48–1.62 Å.
Volume 15.60 Å³/atom. Energy 0.0 meV/atom.
By those neighbours, the Rb polyhedra share edges with one another and form isolated groups; the K polyhedra share edges with one another and form chains; the Tl polyhedra share edges with one another and form isolated groups; the P polyhedra share corners with one another and form chains. All the bonds between cations and anions together form a three-dimensional network.

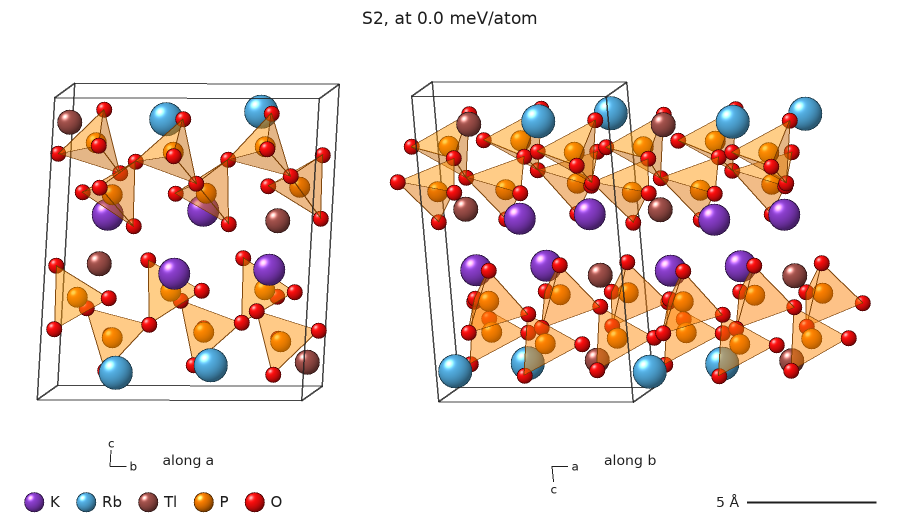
S2, at 0.0 meV/atom, seen along a (left) and along b (right), with its conventional cell outlined. Polyhedra are drawn round P, and the bonds of Rb, K and Tl are left out.

S3, with 60 atoms in the cell that was calculated:
P1; a 7.614, b 10.400, c 11.930, α 85.5, β 84.6, γ 86.9
K 0.523 0.193 0.592
K 0.197 0.526 0.590
K 0.800 0.476 0.410
K 0.475 0.810 0.408
Rb 0.595 0.620 0.096
Rb 0.397 0.381 0.904
Rb 0.867 0.862 0.591
Rb 0.064 0.715 0.911
Tl 0.928 0.292 0.088
Tl 0.727 0.043 0.908
Tl 0.132 0.143 0.409
Tl 0.268 0.960 0.093
P 0.293 0.893 0.672
P 0.455 0.229 0.182
P 0.377 0.437 0.331
P 0.203 0.106 0.813
P 0.938 0.234 0.676
P 0.116 0.550 0.184
P 0.057 0.766 0.324
P 0.880 0.450 0.815
P 0.617 0.564 0.670
P 0.793 0.891 0.186
P 0.716 0.109 0.324
P 0.545 0.772 0.820
O 0.484 0.869 0.718
O 0.481 0.369 0.226
O 0.181 0.461 0.291
O 0.180 0.965 0.772
O 0.842 0.113 0.677
O 0.264 0.206 0.181
O 0.802 0.235 0.321
O 0.393 0.131 0.814
O 0.318 0.982 0.569
O 0.576 0.220 0.078
O 0.360 0.345 0.432
O 0.080 0.117 0.916
O 0.136 0.201 0.710
O 0.149 0.693 0.218
O 0.860 0.800 0.290
O 0.846 0.307 0.781
O 0.530 0.441 0.667
O 0.924 0.532 0.187
O 0.463 0.560 0.335
O 0.072 0.469 0.812
O 0.956 0.323 0.573
O 0.234 0.530 0.081
O 0.039 0.677 0.427
O 0.762 0.471 0.919
O 0.814 0.539 0.709
O 0.821 0.034 0.223
O 0.521 0.132 0.283
O 0.516 0.633 0.776
O 0.208 0.768 0.668
O 0.602 0.869 0.187
O 0.154 0.887 0.323
O 0.735 0.792 0.824
O 0.634 0.655 0.568
O 0.914 0.875 0.082
O 0.698 0.024 0.429
O 0.421 0.783 0.923
Rb has 7 O at 2.82–3.16 Å; K has 7 O at 2.73–3.14 Å; Tl has 7 O at 2.83–3.19 Å; P has 4 O at 1.48–1.61 Å.
Volume 15.61 Å³/atom. Energy 0.0 meV/atom.
By those neighbours, the Rb polyhedra share edges with one another and form isolated groups; the K polyhedra share edges with one another and form chains; the Tl polyhedra share edges with one another and form isolated groups; the P polyhedra share corners with one another and form chains. All the bonds between cations and anions together form a three-dimensional network.

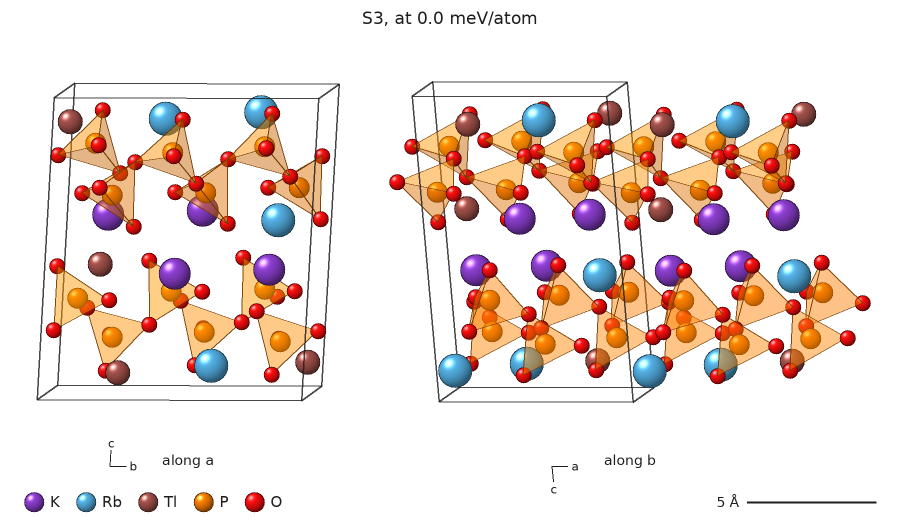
S3, at 0.0 meV/atom, seen along a (left) and along b (right), with its conventional cell outlined. Polyhedra are drawn round P, and the bonds of Rb, K and Tl are left out.

S4, with 60 atoms in the cell that was calculated:
P1; a 7.488, b 10.569, c 12.709, α 102.1, β 106.1, γ 93.7
K 0.400 0.182 0.406
K 0.931 0.155 0.589
K 0.735 0.508 0.411
K 0.265 0.481 0.593
Rb 0.828 0.106 0.906
Rb 0.068 0.844 0.409
Rb 0.835 0.557 0.095
Rb 0.164 0.438 0.908
Tl 0.498 0.219 0.093
Tl 0.167 0.885 0.089
Tl 0.495 0.775 0.909
Tl 0.595 0.821 0.591
P 0.561 0.892 0.323
P 0.778 0.957 0.179
P 0.767 0.444 0.671
P 0.557 0.378 0.817
P 0.233 0.544 0.332
P 0.441 0.624 0.191
P 0.434 0.119 0.670
P 0.224 0.041 0.811
P 0.897 0.217 0.324
P 0.112 0.286 0.182
P 0.099 0.775 0.676
P 0.879 0.706 0.816
O 0.366 0.912 0.321
O 0.202 0.165 0.181
O 0.961 0.427 0.669
O 0.128 0.160 0.810
O 0.720 0.949 0.425
O 0.724 0.011 0.077
O 0.606 0.390 0.569
O 0.612 0.328 0.920
O 0.742 0.390 0.777
O 0.747 0.597 0.710
O 0.591 0.940 0.216
O 0.578 0.738 0.291
O 0.039 0.560 0.335
O 0.868 0.836 0.176
O 0.629 0.104 0.668
O 0.785 0.826 0.816
O 0.394 0.592 0.435
O 0.378 0.670 0.085
O 0.273 0.070 0.567
O 0.283 0.993 0.916
O 0.408 0.057 0.771
O 0.416 0.270 0.714
O 0.258 0.608 0.232
O 0.252 0.393 0.287
O 0.702 0.236 0.324
O 0.539 0.507 0.193
O 0.294 0.752 0.677
O 0.467 0.499 0.818
O 0.056 0.270 0.428
O 0.060 0.338 0.080
O 0.940 0.721 0.573
O 0.931 0.654 0.919
O 0.068 0.725 0.781
O 0.086 0.929 0.710
O 0.927 0.273 0.220
O 0.914 0.065 0.285
Rb has 7 O at 2.81–3.18 Å; K has 7 O at 2.72–3.25 Å; Tl has 7 O at 2.81–3.18 Å; P has 4 O at 1.48–1.61 Å.
Volume 15.62 Å³/atom. Energy 0.0 meV/atom.
By those neighbours, the Rb polyhedra share edges with one another and form isolated groups; the K polyhedra share edges with one another and form isolated groups; the Tl polyhedra share edges with one another and form isolated groups; the P polyhedra share corners with one another and form chains. All the bonds between cations and anions together form a three-dimensional network.

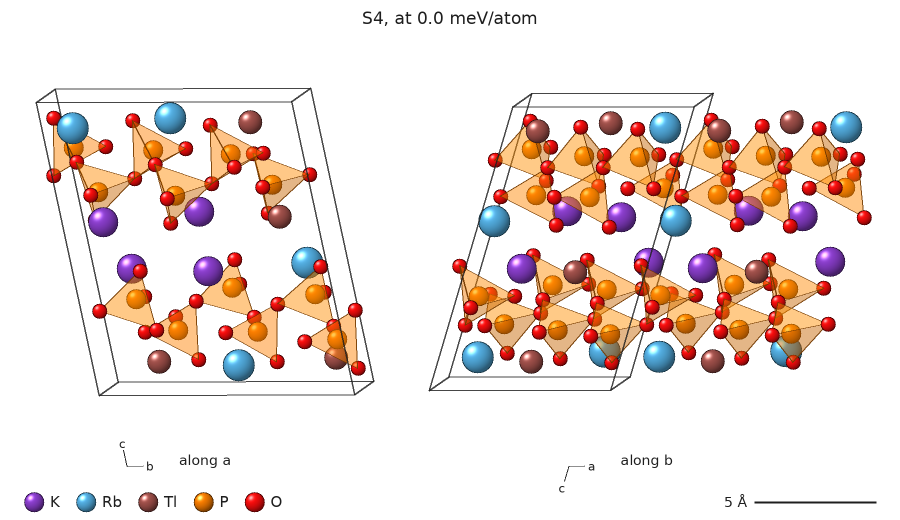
S4, at 0.0 meV/atom, seen along a (left) and along b (right), with its conventional cell outlined. Polyhedra are drawn round P, and the bonds of Rb, K and Tl are left out.

S5, with 60 atoms in the cell that was calculated:
P-1; a 7.623, b 10.378, c 12.608, α 100.8, β 105.8, γ 93.1
K 2i 0.501 0.222 0.591
K 2i 0.167 0.445 0.408
Rb 2i 0.168 0.887 0.592
Rb 2i 0.407 0.184 0.908
Tl 2i 0.739 0.510 0.907
Tl 2i 0.938 0.156 0.091
P 2i 0.892 0.214 0.812
P 2i 0.108 0.291 0.671
P 2i 0.436 0.122 0.180
P 2i 0.231 0.049 0.327
P 2i 0.228 0.550 0.815
P 2i 0.448 0.617 0.674
O 2i 0.037 0.573 0.813
O 2i 0.537 0.493 0.678
O 2i 0.299 0.764 0.188
O 2i 0.802 0.832 0.333
O 2i 0.047 0.264 0.916
O 2i 0.713 0.005 0.570
O 2i 0.618 0.401 0.081
O 2i 0.411 0.060 0.284
O 2i 0.092 0.940 0.226
O 2i 0.924 0.273 0.708
O 2i 0.241 0.395 0.778
O 2i 0.375 0.899 0.824
O 2i 0.857 0.827 0.673
O 2i 0.056 0.351 0.571
O 2i 0.598 0.331 0.431
O 2i 0.737 0.393 0.289
O 2i 0.419 0.275 0.222
O 2i 0.722 0.926 0.921
Rb has 7 O at 2.83–3.13 Å; K has 7 O at 2.73–3.19 Å; Tl has 7 O at 2.80–3.15 Å; P has 4 O at 1.48–1.61 Å.
Volume 15.62 Å³/atom. Energy +0.1 meV/atom.
By those neighbours, the Rb polyhedra share edges with one another and form isolated groups; the K polyhedra share edges with one another and form chains; the Tl polyhedra share edges with one another and form chains; the P polyhedra share corners with one another and form chains. All the bonds between cations and anions together form a three-dimensional network.

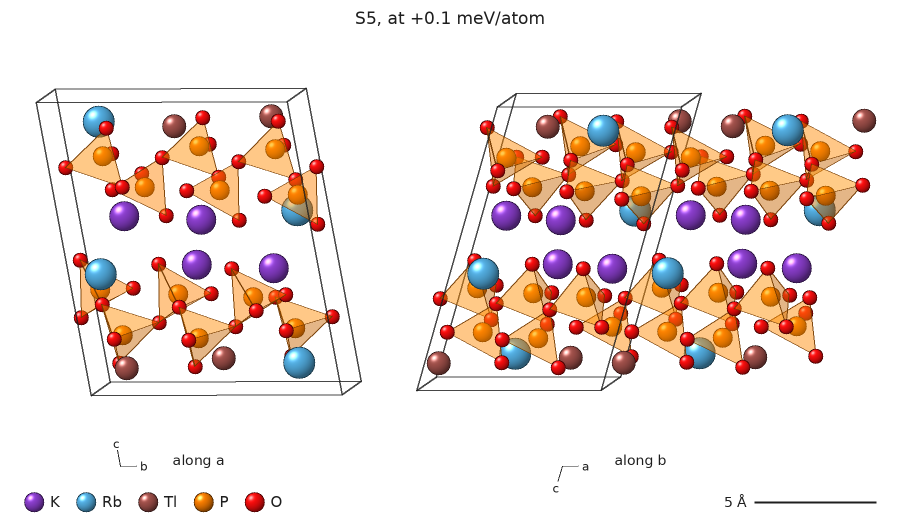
S5, at +0.1 meV/atom, seen along a (left) and along b (right), with its conventional cell outlined. Polyhedra are drawn round P, and the bonds of Rb, K and Tl are left out.

S6, with 60 atoms in the cell that was calculated:
P1; a 7.622, b 10.389, c 11.937, α 85.5, β 84.8, γ 86.9
K 0.526 0.189 0.590
K 0.198 0.522 0.589
K 0.801 0.473 0.409
K 0.474 0.807 0.407
Rb 0.605 0.617 0.093
Rb 0.397 0.376 0.905
Rb 0.271 0.951 0.090
Rb 0.867 0.857 0.590
Tl 0.929 0.288 0.089
Tl 0.740 0.039 0.906
Tl 0.134 0.140 0.406
Tl 0.071 0.706 0.907
P 0.291 0.889 0.671
P 0.456 0.226 0.181
P 0.383 0.435 0.328
P 0.209 0.105 0.811
P 0.944 0.232 0.673
P 0.120 0.549 0.183
P 0.053 0.763 0.325
P 0.880 0.446 0.814
P 0.615 0.560 0.671
P 0.790 0.889 0.185
P 0.715 0.105 0.324
P 0.544 0.769 0.820
O 0.483 0.866 0.717
O 0.485 0.366 0.223
O 0.187 0.459 0.289
O 0.181 0.964 0.770
O 0.850 0.110 0.673
O 0.265 0.204 0.180
O 0.802 0.231 0.322
O 0.399 0.127 0.811
O 0.315 0.975 0.567
O 0.576 0.214 0.077
O 0.367 0.344 0.430
O 0.088 0.117 0.914
O 0.142 0.200 0.708
O 0.148 0.692 0.219
O 0.856 0.795 0.289
O 0.851 0.303 0.779
O 0.528 0.436 0.669
O 0.929 0.527 0.185
O 0.470 0.559 0.331
O 0.071 0.468 0.812
O 0.961 0.323 0.571
O 0.240 0.532 0.080
O 0.033 0.671 0.426
O 0.762 0.464 0.918
O 0.812 0.536 0.709
O 0.820 0.030 0.224
O 0.521 0.129 0.283
O 0.516 0.630 0.777
O 0.204 0.764 0.671
O 0.599 0.868 0.185
O 0.148 0.883 0.328
O 0.734 0.790 0.824
O 0.629 0.651 0.569
O 0.910 0.874 0.081
O 0.696 0.019 0.429
O 0.420 0.782 0.922
Rb has 7 O at 2.82–3.17 Å; K has 7 O at 2.72–3.16 Å; Tl has 7 O at 2.80–3.17 Å; P has 4 O at 1.48–1.61 Å.
Volume 15.62 Å³/atom. Energy +0.1 meV/atom.
By those neighbours, the Rb polyhedra share edges with one another and form isolated groups; the K polyhedra share edges with one another and form chains; the Tl polyhedra share edges with one another and form isolated groups; the P polyhedra share corners with one another and form chains. All the bonds between cations and anions together form a three-dimensional network.

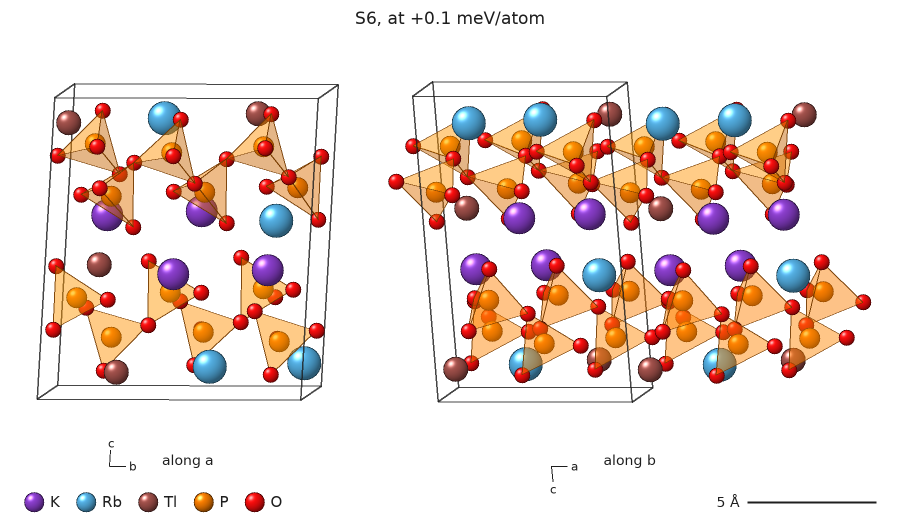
S6, at +0.1 meV/atom, seen along a (left) and along b (right), with its conventional cell outlined. Polyhedra are drawn round P, and the bonds of Rb, K and Tl are left out.

S7, with 60 atoms in the cell that was calculated:
P1; a 7.627, b 10.390, c 11.930, α 85.4, β 84.7, γ 86.9
K 0.027 0.519 0.099
K 0.700 0.853 0.099
K 0.303 0.804 0.918
K 0.975 0.137 0.915
Rb 0.229 0.375 0.417
Rb 0.103 0.949 0.601
Rb 0.895 0.708 0.414
Rb 0.365 0.188 0.101
Tl 0.430 0.620 0.600
Tl 0.634 0.471 0.916
Tl 0.761 0.286 0.599
Tl 0.570 0.037 0.417
P 0.789 0.220 0.182
P 0.956 0.554 0.689
P 0.884 0.764 0.837
P 0.711 0.437 0.321
P 0.448 0.563 0.181
P 0.620 0.878 0.693
P 0.558 0.094 0.833
P 0.379 0.776 0.323
P 0.116 0.889 0.179
P 0.294 0.221 0.695
P 0.214 0.436 0.835
P 0.041 0.097 0.328
O 0.982 0.195 0.226
O 0.984 0.695 0.731
O 0.687 0.789 0.798
O 0.682 0.295 0.281
O 0.355 0.442 0.177
O 0.765 0.533 0.688
O 0.299 0.562 0.834
O 0.902 0.458 0.321
O 0.813 0.306 0.077
O 0.076 0.542 0.586
O 0.869 0.673 0.939
O 0.591 0.451 0.424
O 0.645 0.531 0.217
O 0.650 0.021 0.727
O 0.361 0.127 0.798
O 0.352 0.633 0.287
O 0.030 0.765 0.176
O 0.429 0.858 0.695
O 0.971 0.888 0.839
O 0.570 0.798 0.322
O 0.467 0.656 0.080
O 0.738 0.860 0.589
O 0.540 0.004 0.936
O 0.260 0.792 0.427
O 0.312 0.866 0.218
O 0.321 0.362 0.734
O 0.020 0.459 0.792
O 0.014 0.958 0.284
O 0.701 0.096 0.182
O 0.104 0.198 0.694
O 0.654 0.215 0.832
O 0.231 0.118 0.334
O 0.131 0.980 0.077
O 0.416 0.209 0.591
O 0.193 0.349 0.939
O 0.916 0.108 0.430
Rb has 7 O at 2.82–3.16 Å; K has 7 O at 2.72–3.17 Å; Tl has 7 O at 2.80–3.18 Å; P has 4 O at 1.48–1.61 Å.
Volume 15.62 Å³/atom. Energy +0.1 meV/atom.
By those neighbours, the Rb polyhedra share edges with one another and form isolated groups; the K polyhedra share edges with one another and form chains; the Tl polyhedra share edges with one another and form isolated groups; the P polyhedra share corners with one another and form chains. All the bonds between cations and anions together form a three-dimensional network.

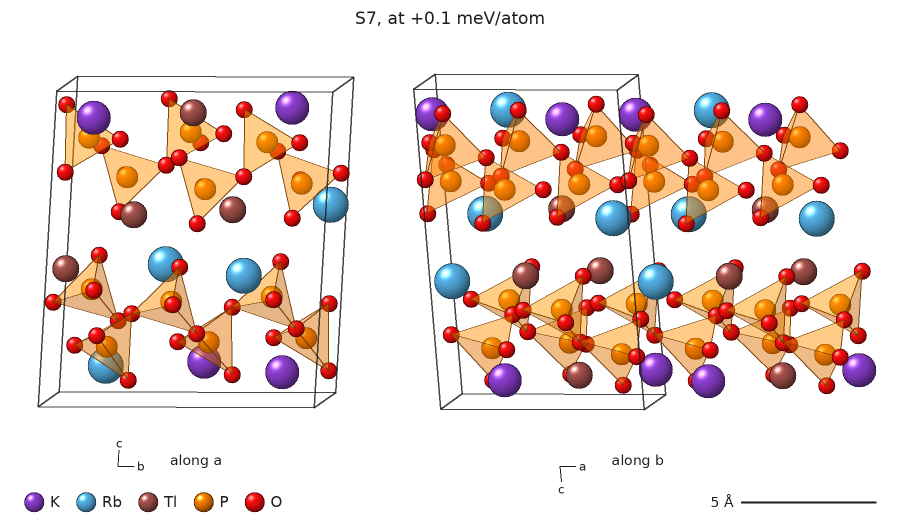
S7, at +0.1 meV/atom, seen along a (left) and along b (right), with its conventional cell outlined. Polyhedra are drawn round P, and the bonds of Rb, K and Tl are left out.

S8, with 60 atoms in the cell that was calculated:
P1; a 7.483, b 10.572, c 12.712, α 102.1, β 106.0, γ 93.7
K 0.398 0.183 0.407
K 0.929 0.156 0.589
K 0.733 0.509 0.411
K 0.263 0.483 0.593
Rb 0.825 0.106 0.906
Rb 0.595 0.820 0.591
Rb 0.833 0.556 0.094
Rb 0.163 0.437 0.908
Tl 0.498 0.218 0.093
Tl 0.167 0.885 0.089
Tl 0.067 0.843 0.409
Tl 0.495 0.775 0.909
P 0.563 0.890 0.324
P 0.783 0.957 0.182
P 0.766 0.447 0.672
P 0.555 0.379 0.816
P 0.229 0.545 0.331
P 0.439 0.623 0.189
P 0.431 0.120 0.668
P 0.222 0.041 0.810
P 0.897 0.219 0.325
P 0.112 0.287 0.182
P 0.101 0.774 0.677
P 0.883 0.706 0.819
O 0.368 0.913 0.322
O 0.204 0.166 0.182
O 0.959 0.428 0.669
O 0.125 0.159 0.809
O 0.722 0.945 0.427
O 0.731 0.008 0.079
O 0.604 0.395 0.570
O 0.610 0.328 0.919
O 0.740 0.391 0.776
O 0.749 0.599 0.713
O 0.594 0.940 0.218
O 0.576 0.737 0.291
O 0.034 0.559 0.332
O 0.876 0.837 0.183
O 0.624 0.103 0.665
O 0.791 0.827 0.822
O 0.389 0.595 0.434
O 0.379 0.670 0.085
O 0.269 0.072 0.566
O 0.284 0.994 0.915
O 0.405 0.057 0.769
O 0.413 0.272 0.713
O 0.255 0.608 0.230
O 0.250 0.394 0.287
O 0.702 0.237 0.324
O 0.535 0.506 0.191
O 0.297 0.754 0.680
O 0.466 0.500 0.818
O 0.055 0.273 0.428
O 0.060 0.337 0.079
O 0.943 0.717 0.574
O 0.935 0.653 0.921
O 0.071 0.725 0.783
O 0.084 0.928 0.710
O 0.926 0.272 0.220
O 0.916 0.067 0.287
Rb has 7 O at 2.80–3.18 Å; K has 7 O at 2.73–3.24 Å; Tl has 7 O at 2.81–3.19 Å; P has 4 O at 1.48–1.62 Å.
Volume 15.62 Å³/atom. Energy +0.1 meV/atom.
By those neighbours, the Rb polyhedra share edges with one another and form isolated groups; the K polyhedra share edges with one another and form isolated groups; the Tl polyhedra share edges with one another and form isolated groups; the P polyhedra share corners with one another and form chains. All the bonds between cations and anions together form a three-dimensional network.

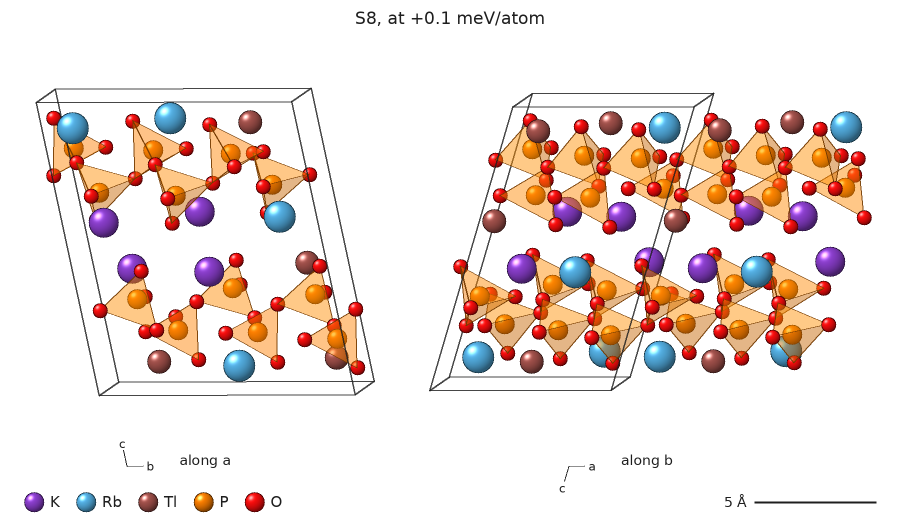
S8, at +0.1 meV/atom, seen along a (left) and along b (right), with its conventional cell outlined. Polyhedra are drawn round P, and the bonds of Rb, K and Tl are left out.

S9, with 60 atoms in the cell that was calculated:
P-1; a 7.639, b 10.373, c 12.681, α 109.9, β 95.7, γ 93.0
K 2i 0.055 0.838 0.593
K 2i 0.271 0.493 0.410
Rb 2i 0.702 0.420 0.906
Rb 2i 0.965 0.244 0.093
Tl 2i 0.400 0.169 0.590
Tl 2i 0.368 0.093 0.909
P 2i 0.487 0.657 0.817
P 2i 0.850 0.163 0.669
P 2i 0.193 0.000 0.187
P 2i 0.154 0.329 0.818
P 2i 0.497 0.825 0.677
P 2i 0.823 0.509 0.328
O 2i 0.346 0.308 0.819
O 2i 0.401 0.946 0.678
O 2i 0.322 0.363 0.187
O 2i 0.405 0.671 0.921
O 2i 0.837 0.039 0.567
O 2i 0.281 0.973 0.083
O 2i 0.294 0.130 0.289
O 2i 0.558 0.212 0.217
O 2i 0.057 0.199 0.714
O 2i 0.771 0.127 0.770
O 2i 0.996 0.975 0.816
O 2i 0.087 0.613 0.669
O 2i 0.232 0.711 0.334
O 2i 0.068 0.350 0.921
O 2i 0.481 0.700 0.574
O 2i 0.838 0.634 0.431
O 2i 0.614 0.469 0.289
O 2i 0.887 0.544 0.223
Rb has 7 O at 2.84–3.10 Å; K has 7 O at 2.73–3.16 Å; Tl has 7 O at 2.80–3.17 Å; P has 4 O at 1.48–1.61 Å.
Volume 15.60 Å³/atom. Energy +0.1 meV/atom.
By those neighbours, the Rb polyhedra share edges with one another and form isolated groups; the K polyhedra share edges with one another and form chains; the Tl polyhedra share edges with one another and form isolated groups; the P polyhedra share corners with one another and form chains. All the bonds between cations and anions together form a three-dimensional network.

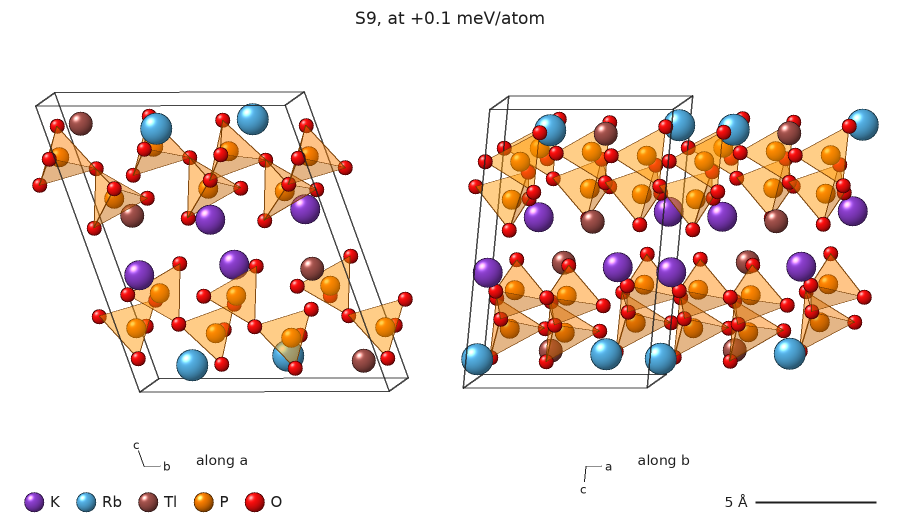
S9, at +0.1 meV/atom, seen along a (left) and along b (right), with its conventional cell outlined. Polyhedra are drawn round P, and the bonds of Rb, K and Tl are left out.

S10, with 60 atoms in the cell that was calculated:
P1; a 7.635, b 10.374, c 11.940, α 85.4, β 84.9, γ 86.9
K 0.033 0.520 0.086
K 0.706 0.854 0.084
K 0.307 0.805 0.904
K 0.977 0.138 0.901
Rb 0.237 0.377 0.400
Rb 0.898 0.709 0.402
Rb 0.641 0.472 0.901
Rb 0.367 0.186 0.086
Tl 0.429 0.624 0.585
Tl 0.763 0.289 0.583
Tl 0.105 0.958 0.588
Tl 0.570 0.037 0.403
P 0.790 0.220 0.168
P 0.962 0.555 0.673
P 0.896 0.768 0.819
P 0.718 0.438 0.306
P 0.457 0.564 0.163
P 0.627 0.881 0.679
P 0.560 0.096 0.820
P 0.384 0.775 0.307
P 0.118 0.889 0.166
P 0.297 0.222 0.681
P 0.214 0.437 0.822
P 0.044 0.099 0.313
O 0.984 0.195 0.210
O 0.991 0.696 0.714
O 0.697 0.791 0.783
O 0.686 0.297 0.268
O 0.365 0.442 0.158
O 0.771 0.536 0.668
O 0.300 0.561 0.823
O 0.908 0.458 0.306
O 0.810 0.307 0.063
O 0.085 0.540 0.571
O 0.885 0.680 0.923
O 0.598 0.455 0.409
O 0.653 0.532 0.202
O 0.655 0.024 0.714
O 0.363 0.127 0.784
O 0.359 0.632 0.269
O 0.032 0.764 0.165
O 0.436 0.859 0.683
O 0.983 0.893 0.816
O 0.574 0.798 0.306
O 0.477 0.657 0.063
O 0.743 0.865 0.575
O 0.543 0.005 0.922
O 0.265 0.788 0.411
O 0.315 0.867 0.203
O 0.322 0.363 0.722
O 0.021 0.460 0.777
O 0.018 0.959 0.270
O 0.701 0.096 0.170
O 0.107 0.199 0.679
O 0.653 0.218 0.821
O 0.233 0.121 0.319
O 0.130 0.979 0.063
O 0.418 0.211 0.578
O 0.192 0.348 0.925
O 0.918 0.111 0.415
Rb has 7 O at 2.83–3.15 Å; K has 7 O at 2.73–3.20 Å; Tl has 7 O at 2.79–3.16 Å; P has 4 O at 1.48–1.61 Å.
Volume 15.63 Å³/atom. Energy +0.1 meV/atom.
By those neighbours, the Rb polyhedra share edges with one another and form isolated groups; the K polyhedra share edges with one another and form chains; the Tl polyhedra share edges with one another and form chains; the P polyhedra share corners with one another and form chains. All the bonds between cations and anions together form a three-dimensional network.

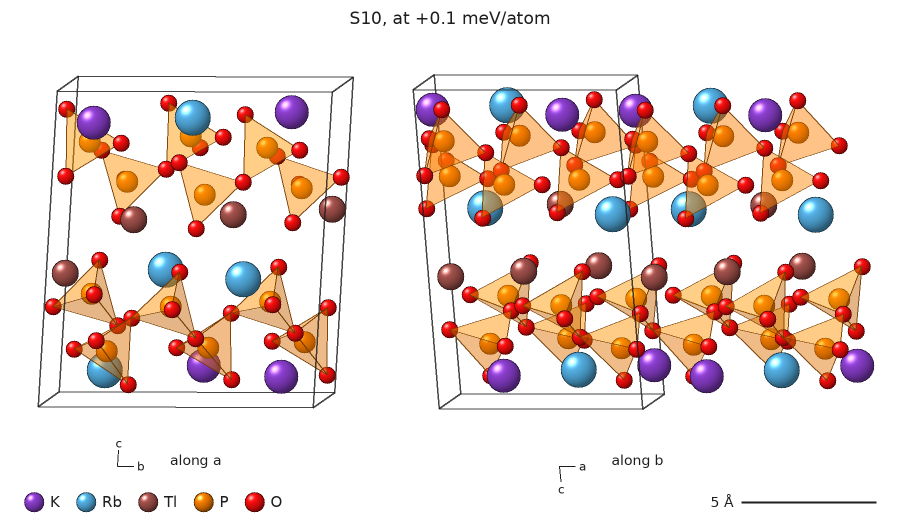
S10, at +0.1 meV/atom, seen along a (left) and along b (right), with its conventional cell outlined. Polyhedra are drawn round P, and the bonds of Rb, K and Tl are left out.

S11, with 60 atoms in the cell that was calculated:
P1; a 7.616, b 10.395, c 11.935, α 85.5, β 84.8, γ 86.9
K 0.444 0.190 0.590
K 0.115 0.523 0.589
K 0.717 0.473 0.409
K 0.392 0.807 0.407
Rb 0.518 0.616 0.092
Rb 0.187 0.952 0.093
Rb 0.987 0.711 0.908
Rb 0.784 0.858 0.590
Tl 0.314 0.372 0.903
Tl 0.053 0.142 0.407
Tl 0.853 0.290 0.087
Tl 0.652 0.042 0.908
P 0.858 0.231 0.675
P 0.376 0.228 0.181
P 0.300 0.437 0.328
P 0.797 0.447 0.814
P 0.528 0.561 0.674
P 0.036 0.551 0.185
P 0.967 0.763 0.328
P 0.464 0.773 0.820
P 0.214 0.891 0.669
P 0.707 0.887 0.185
P 0.637 0.106 0.322
P 0.124 0.104 0.811
O 0.056 0.199 0.709
O 0.403 0.368 0.224
O 0.104 0.460 0.289
O 0.766 0.304 0.781
O 0.439 0.437 0.676
O 0.186 0.205 0.179
O 0.726 0.231 0.318
O 0.989 0.467 0.809
O 0.240 0.981 0.567
O 0.155 0.537 0.081
O 0.285 0.346 0.431
O 0.682 0.466 0.919
O 0.727 0.536 0.710
O 0.064 0.694 0.222
O 0.771 0.796 0.290
O 0.433 0.633 0.780
O 0.129 0.767 0.664
O 0.845 0.529 0.186
O 0.386 0.561 0.331
O 0.656 0.792 0.824
O 0.874 0.321 0.572
O 0.827 0.868 0.082
O 0.945 0.670 0.429
O 0.341 0.790 0.922
O 0.405 0.868 0.716
O 0.739 0.030 0.221
O 0.442 0.131 0.282
O 0.101 0.963 0.769
O 0.763 0.110 0.676
O 0.515 0.868 0.185
O 0.061 0.883 0.333
O 0.314 0.129 0.813
O 0.541 0.649 0.570
O 0.498 0.217 0.077
O 0.619 0.021 0.427
O 0.002 0.112 0.915
Rb has 7 O at 2.82–3.13 Å; K has 7 O at 2.73–3.17 Å; Tl has 7 O at 2.81–3.19 Å; P has 4 O at 1.48–1.61 Å.
Volume 15.62 Å³/atom. Energy +0.1 meV/atom.
By those neighbours, the Rb polyhedra share edges with one another and form isolated groups; the K polyhedra share edges with one another and form chains; the Tl polyhedra share edges with one another and form isolated groups; the P polyhedra share corners with one another and form chains. All the bonds between cations and anions together form a three-dimensional network.

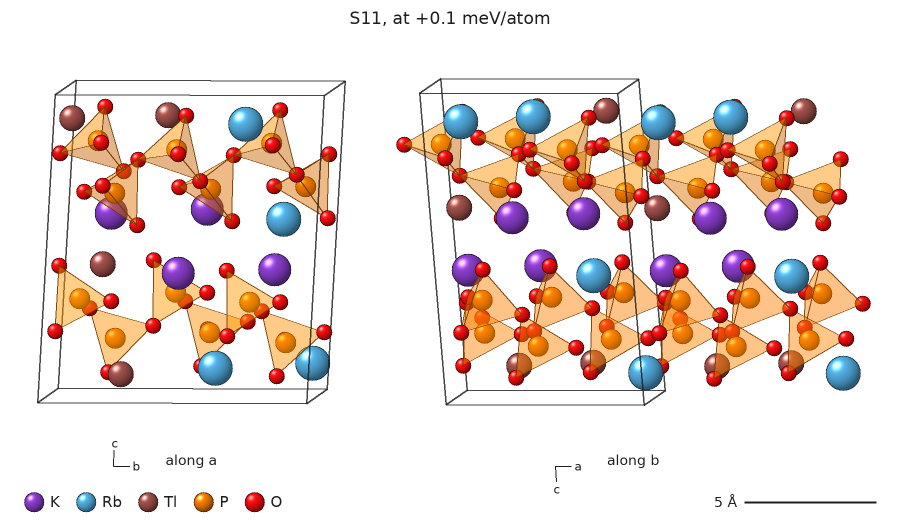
S11, at +0.1 meV/atom, seen along a (left) and along b (right), with its conventional cell outlined. Polyhedra are drawn round P, and the bonds of Rb, K and Tl are left out.

S12, with 60 atoms in the cell that was calculated:
P1; a 7.631, b 10.374, c 12.603, α 100.8, β 105.8, γ 93.1
K 0.243 0.271 0.609
K 0.907 0.379 0.792
K 0.573 0.602 0.609
K 0.577 0.047 0.792
Rb 0.147 0.674 0.110
Rb 0.242 0.711 0.791
Rb 0.906 0.938 0.607
Rb 0.484 0.009 0.107
Tl 0.014 0.984 0.291
Tl 0.681 0.647 0.292
Tl 0.815 0.336 0.107
Tl 0.340 0.318 0.292
P 0.969 0.038 0.013
P 0.180 0.612 0.388
P 0.182 0.114 0.870
P 0.307 0.874 0.528
P 0.637 0.704 0.020
P 0.846 0.274 0.385
P 0.842 0.776 0.872
P 0.964 0.533 0.528
P 0.304 0.373 0.014
P 0.510 0.944 0.379
P 0.524 0.442 0.875
P 0.625 0.206 0.525
O 0.370 0.588 0.387
O 0.363 0.820 0.631
O 0.663 0.765 0.916
O 0.166 0.766 0.427
O 0.793 0.753 0.122
O 0.272 0.991 0.865
O 0.786 0.831 0.770
O 0.447 0.724 0.023
O 0.485 0.884 0.484
O 0.317 0.218 0.976
O 0.220 0.999 0.528
O 0.352 0.896 0.278
O 0.038 0.251 0.388
O 0.015 0.474 0.629
O 0.338 0.430 0.911
O 0.832 0.429 0.422
O 0.458 0.421 0.118
O 0.928 0.651 0.870
O 0.477 0.494 0.770
O 0.113 0.396 0.013
O 0.149 0.552 0.492
O 0.982 0.882 0.974
O 0.873 0.656 0.531
O 0.025 0.564 0.285
O 0.699 0.924 0.375
O 0.670 0.154 0.629
O 0.999 0.096 0.908
O 0.494 0.098 0.420
O 0.124 0.086 0.115
O 0.614 0.319 0.878
O 0.130 0.175 0.770
O 0.779 0.061 0.013
O 0.811 0.217 0.489
O 0.655 0.550 0.979
O 0.536 0.330 0.521
O 0.694 0.224 0.281
Rb has 7 O at 2.83–3.14 Å; K has 7 O at 2.73–3.20 Å; Tl has 7 O at 2.79–3.16 Å; P has 4 O at 1.48–1.61 Å.
Volume 15.62 Å³/atom. Energy +0.1 meV/atom.
By those neighbours, the Rb polyhedra share edges with one another and form isolated groups; the K polyhedra share edges with one another and form chains; the Tl polyhedra share edges with one another and form chains; the P polyhedra share corners with one another and form chains. All the bonds between cations and anions together form a three-dimensional network.

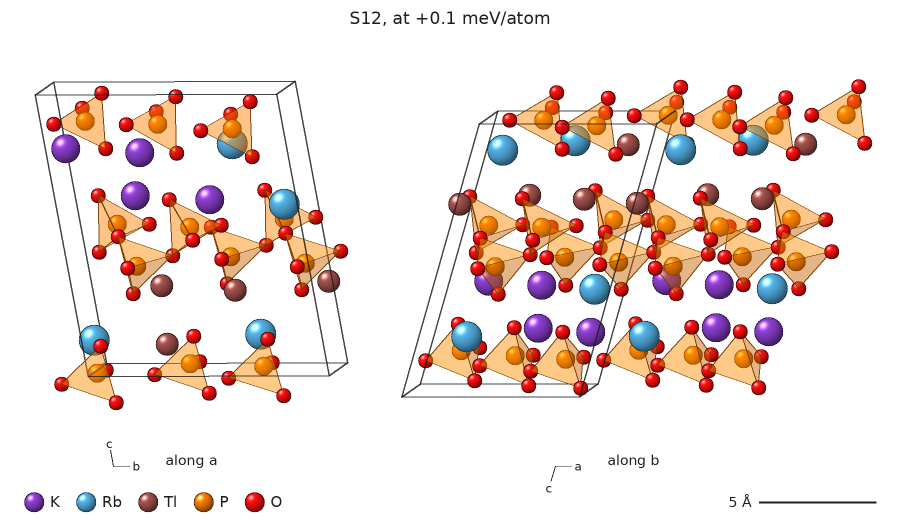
S12, at +0.1 meV/atom, seen along a (left) and along b (right), with its conventional cell outlined. Polyhedra are drawn round P, and the bonds of Rb, K and Tl are left out.

S13, with 60 atoms in the cell that was calculated:
P1; a 7.621, b 10.376, c 12.698, α 109.7, β 95.7, γ 93.0
K 0.949 0.671 0.909
K 0.276 0.002 0.911
K 0.733 0.015 0.092
K 0.061 0.347 0.093
Rb 0.402 0.681 0.092
Rb 0.708 0.931 0.409
Rb 0.969 0.753 0.595
Rb 0.301 0.088 0.593
Tl 0.037 0.271 0.407
Tl 0.640 0.416 0.593
Tl 0.375 0.602 0.411
Tl 0.605 0.336 0.911
P 0.157 0.345 0.831
P 0.158 0.839 0.322
P 0.175 0.006 0.178
P 0.196 0.509 0.688
P 0.505 0.683 0.826
P 0.490 0.168 0.318
P 0.504 0.335 0.177
P 0.517 0.853 0.686
P 0.828 0.016 0.831
P 0.814 0.508 0.314
P 0.856 0.673 0.171
P 0.850 0.179 0.685
O 0.949 0.308 0.787
O 0.114 0.967 0.282
O 0.385 0.042 0.214
O 0.233 0.381 0.729
O 0.602 0.563 0.825
O 0.350 0.821 0.325
O 0.770 0.796 0.168
O 0.006 0.534 0.686
O 0.173 0.469 0.933
O 0.069 0.856 0.423
O 0.154 0.884 0.073
O 0.285 0.486 0.585
O 0.296 0.638 0.791
O 0.446 0.299 0.283
O 0.713 0.378 0.212
O 0.562 0.721 0.720
O 0.917 0.893 0.833
O 0.680 0.145 0.313
O 0.086 0.131 0.181
O 0.326 0.872 0.689
O 0.520 0.808 0.929
O 0.410 0.185 0.423
O 0.486 0.209 0.075
O 0.600 0.838 0.583
O 0.619 0.978 0.792
O 0.778 0.635 0.271
O 0.063 0.710 0.216
O 0.893 0.052 0.726
O 0.240 0.219 0.833
O 0.004 0.482 0.316
O 0.409 0.456 0.177
O 0.659 0.200 0.685
O 0.845 0.140 0.934
O 0.727 0.534 0.417
O 0.845 0.549 0.068
O 0.935 0.156 0.581
Rb has 7 O at 2.81–3.14 Å; K has 7 O at 2.73–3.18 Å; Tl has 7 O at 2.81–3.16 Å; P has 4 O at 1.48–1.61 Å.
Volume 15.61 Å³/atom. Energy +0.1 meV/atom.
By those neighbours, the Rb polyhedra share edges with one another and form isolated groups; the K polyhedra share edges with one another and form chains; the Tl polyhedra share edges with one another and form isolated groups; the P polyhedra share corners with one another and form chains. All the bonds between cations and anions together form a three-dimensional network.

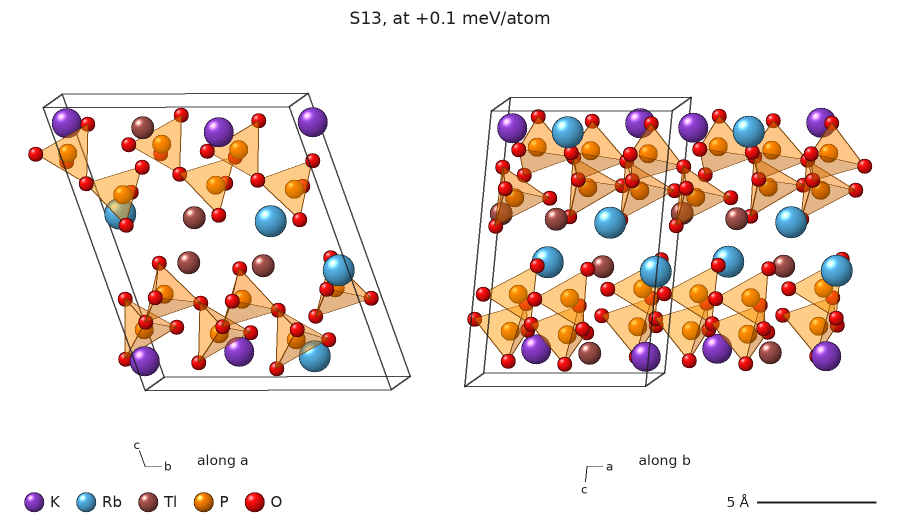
S13, at +0.1 meV/atom, seen along a (left) and along b (right), with its conventional cell outlined. Polyhedra are drawn round P, and the bonds of Rb, K and Tl are left out.

S14, with 60 atoms in the cell that was calculated:
P1; a 7.622, b 10.396, c 11.923, α 85.4, β 84.7, γ 86.9
K 0.027 0.524 0.092
K 0.699 0.857 0.091
K 0.303 0.807 0.910
K 0.977 0.142 0.909
Rb 0.102 0.951 0.596
Rb 0.901 0.713 0.404
Rb 0.775 0.287 0.592
Rb 0.569 0.047 0.409
Tl 0.433 0.623 0.589
Tl 0.235 0.376 0.408
Tl 0.634 0.472 0.909
Tl 0.372 0.193 0.090
P 0.796 0.225 0.171
P 0.958 0.562 0.682
P 0.881 0.769 0.831
P 0.706 0.438 0.313
P 0.440 0.566 0.177
P 0.621 0.884 0.684
P 0.556 0.097 0.827
P 0.383 0.783 0.316
P 0.121 0.898 0.171
P 0.293 0.221 0.686
P 0.218 0.440 0.823
P 0.050 0.107 0.319
O 0.987 0.203 0.217
O 0.985 0.701 0.726
O 0.686 0.793 0.790
O 0.683 0.297 0.271
O 0.343 0.445 0.180
O 0.768 0.539 0.680
O 0.305 0.565 0.820
O 0.896 0.463 0.314
O 0.820 0.315 0.068
O 0.079 0.553 0.577
O 0.863 0.677 0.932
O 0.584 0.447 0.417
O 0.638 0.533 0.211
O 0.651 0.026 0.720
O 0.359 0.130 0.791
O 0.349 0.640 0.283
O 0.033 0.776 0.167
O 0.429 0.863 0.686
O 0.968 0.893 0.836
O 0.575 0.801 0.313
O 0.456 0.655 0.074
O 0.740 0.867 0.581
O 0.536 0.003 0.928
O 0.266 0.804 0.420
O 0.317 0.872 0.210
O 0.323 0.364 0.723
O 0.024 0.464 0.782
O 0.021 0.967 0.277
O 0.713 0.100 0.167
O 0.102 0.201 0.687
O 0.652 0.217 0.830
O 0.241 0.128 0.321
O 0.139 0.991 0.070
O 0.413 0.204 0.583
O 0.198 0.355 0.929
O 0.929 0.120 0.423
Rb has 7 O at 2.85–3.14 Å; K has 7 O at 2.72–3.16 Å; Tl has 7 O at 2.81–3.20 Å; P has 4 O at 1.48–1.61 Å.
Volume 15.61 Å³/atom. Energy +0.1 meV/atom.
By those neighbours, the Rb polyhedra share edges with one another and form isolated groups; the K polyhedra share edges with one another and form chains; the Tl polyhedra share edges with one another and form isolated groups; the P polyhedra share corners with one another and form chains. All the bonds between cations and anions together form a three-dimensional network.

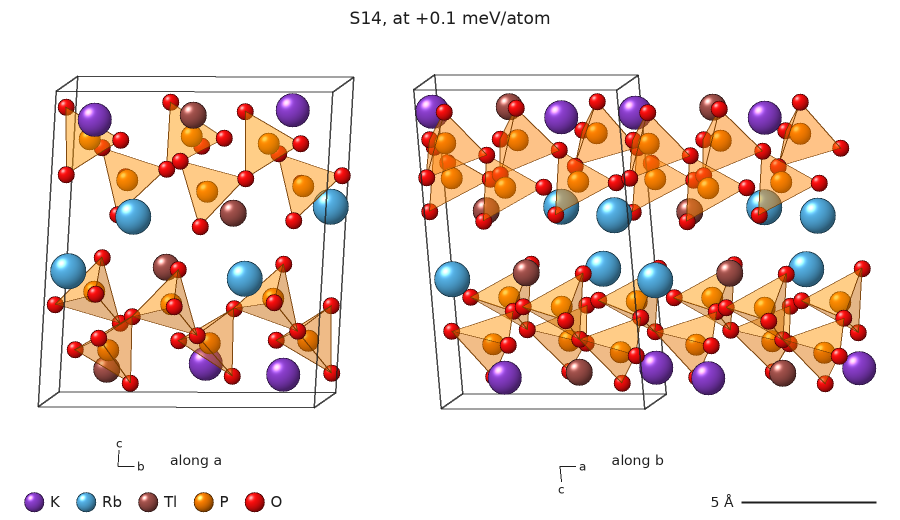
S14, at +0.1 meV/atom, seen along a (left) and along b (right), with its conventional cell outlined. Polyhedra are drawn round P, and the bonds of Rb, K and Tl are left out.

S15, with 60 atoms in the cell that was calculated:
P1; a 7.630, b 10.381, c 12.602, α 100.8, β 105.8, γ 93.1
K 0.238 0.269 0.607
K 0.902 0.378 0.791
K 0.568 0.601 0.608
K 0.573 0.045 0.789
Rb 0.240 0.711 0.791
Rb 0.903 0.935 0.606
Rb 0.814 0.340 0.109
Rb 0.476 0.007 0.104
Tl 0.143 0.668 0.109
Tl 0.009 0.980 0.287
Tl 0.670 0.648 0.292
Tl 0.343 0.316 0.293
P 0.962 0.038 0.010
P 0.175 0.607 0.387
P 0.176 0.114 0.868
P 0.301 0.871 0.524
P 0.637 0.699 0.019
P 0.844 0.271 0.384
P 0.844 0.773 0.874
P 0.958 0.532 0.527
P 0.298 0.372 0.013
P 0.505 0.945 0.378
P 0.515 0.440 0.871
P 0.625 0.205 0.525
O 0.366 0.585 0.387
O 0.358 0.818 0.628
O 0.664 0.762 0.916
O 0.161 0.762 0.423
O 0.797 0.745 0.121
O 0.266 0.990 0.862
O 0.787 0.825 0.769
O 0.450 0.722 0.024
O 0.480 0.882 0.480
O 0.310 0.217 0.974
O 0.213 0.995 0.524
O 0.347 0.899 0.276
O 0.036 0.250 0.386
O 0.008 0.474 0.628
O 0.331 0.430 0.910
O 0.828 0.426 0.421
O 0.452 0.419 0.117
O 0.934 0.650 0.875
O 0.467 0.495 0.768
O 0.107 0.395 0.013
O 0.144 0.551 0.491
O 0.981 0.883 0.974
O 0.866 0.654 0.528
O 0.021 0.557 0.284
O 0.694 0.922 0.373
O 0.671 0.151 0.629
O 0.993 0.095 0.906
O 0.492 0.098 0.421
O 0.116 0.090 0.114
O 0.600 0.315 0.870
O 0.124 0.174 0.768
O 0.771 0.058 0.010
O 0.810 0.214 0.488
O 0.650 0.545 0.976
O 0.538 0.329 0.523
O 0.692 0.221 0.279
Rb has 7 O at 2.84–3.16 Å; K has 7 O at 2.72–3.17 Å; Tl has 7 O at 2.79–3.17 Å; P has 4 O at 1.48–1.61 Å.
Volume 15.63 Å³/atom. Energy +0.1 meV/atom.
By those neighbours, the Rb polyhedra share edges with one another and form isolated groups; the K polyhedra share edges with one another and form chains; the Tl polyhedra share edges with one another and form chains; the P polyhedra share corners with one another and form chains. All the bonds between cations and anions together form a three-dimensional network.

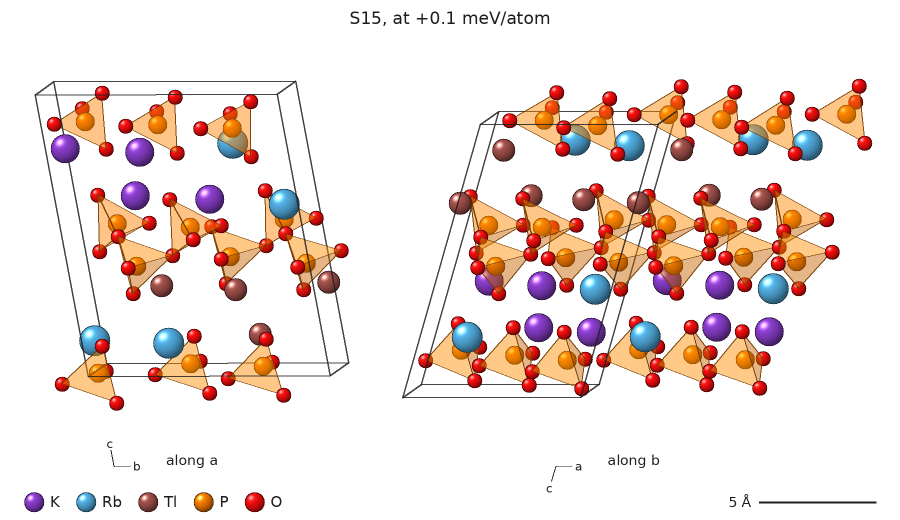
S15, at +0.1 meV/atom, seen along a (left) and along b (right), with its conventional cell outlined. Polyhedra are drawn round P, and the bonds of Rb, K and Tl are left out.

S1390, with 30 atoms in the cell that was calculated:
P1; a 4.527, b 7.031, c 15.765, α 88.2, β 89.7, γ 89.8
K 0.500 0.512 0.105
K 0.001 0.100 0.972
Rb 0.526 0.844 0.424
Rb 0.022 0.320 0.319
Tl 0.526 0.278 0.756
Tl 0.027 0.668 0.666
P 0.062 0.556 0.918
P 0.554 0.055 0.160
P 0.075 0.135 0.564
P 0.560 0.786 0.858
P 0.054 0.826 0.221
P 0.575 0.376 0.509
O 0.384 0.860 0.185
O 0.524 0.193 0.228
O 0.986 0.488 0.006
O 0.507 0.441 0.421
O 0.983 0.627 0.203
O 0.888 0.751 0.894
O 0.387 0.644 0.924
O 0.489 0.987 0.877
O 0.040 0.179 0.655
O 0.485 0.119 0.072
O 0.040 0.421 0.848
O 0.906 0.292 0.506
O 0.406 0.179 0.532
O 0.541 0.511 0.579
O 0.027 0.895 0.309
O 0.533 0.717 0.771
O 0.008 0.942 0.534
O 0.884 0.970 0.156
Rb has 7 O at 2.80–3.33 Å; K has 8 O at 2.70–3.05 Å; Tl has 6 or 7 O at 2.76–3.31 Å; P has 4 O at 1.48–1.62 Å.
Volume 16.72 Å³/atom. Energy +5.5 meV/atom.
By those neighbours, the Rb polyhedra share corners and edges with one another and form sheets; the K polyhedra share edges with one another and form chains; the Tl polyhedra share edges and faces with one another and form chains; the P polyhedra share corners with one another and form chains. All the bonds between cations and anions together form a three-dimensional network.

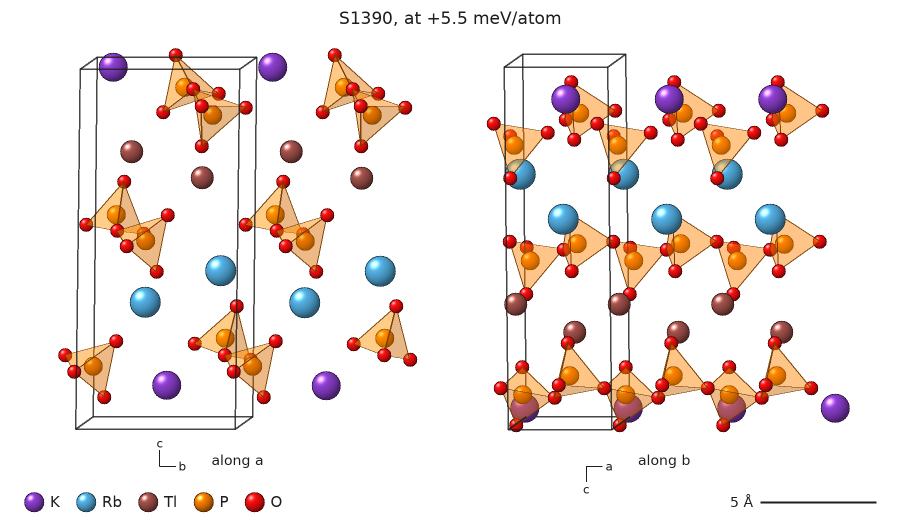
S1390, at +5.5 meV/atom, seen along a (left) and along b (right), with its conventional cell outlined. Polyhedra are drawn round P, and the bonds of Rb, K and Tl are left out.

S1487, with 30 atoms in the cell that was calculated:
P1; a 7.383, b 7.393, c 9.889, α 83.6, β 83.0, γ 67.0
K 0.976 0.376 0.148
K 0.462 0.866 0.180
Rb 0.616 0.533 0.522
Rb 0.997 0.975 0.472
Tl 0.814 0.695 0.803
Tl 0.435 0.257 0.860
P 0.964 0.165 0.830
P 0.129 0.428 0.476
P 0.472 0.068 0.501
P 0.457 0.350 0.267
P 0.981 0.889 0.069
P 0.305 0.805 0.857
O 0.382 0.265 0.168
O 0.407 0.638 0.770
O 0.163 0.744 0.974
O 0.869 0.057 0.953
O 0.852 0.780 0.116
O 0.586 0.461 0.224
O 0.144 0.976 0.769
O 0.290 0.254 0.563
O 0.040 0.296 0.887
O 0.615 0.985 0.606
O 0.821 0.246 0.725
O 0.425 0.889 0.920
O 0.011 0.347 0.409
O 0.056 0.976 0.166
O 0.568 0.181 0.382
O 0.274 0.493 0.363
O 0.399 0.938 0.440
O 0.026 0.594 0.564
Rb has 7 or 8 O at 2.74–3.26 Å (uncounted ones from 3.31); K has 6 O at 2.60–2.81 Å; Tl has 4 or 8 O at 2.67–3.25 Å (uncounted ones from 3.26); P has 4 O at 1.48–1.63 Å.
Volume 16.39 Å³/atom. Energy +6.9 meV/atom.
By those neighbours, the Rb polyhedra share corners and faces with one another and form chains; the K polyhedra share edges with one another and form chains; the Tl polyhedra share corners and edges with one another and form chains; the P polyhedra share corners with one another and form isolated groups. All the bonds between cations and anions together form a three-dimensional network.

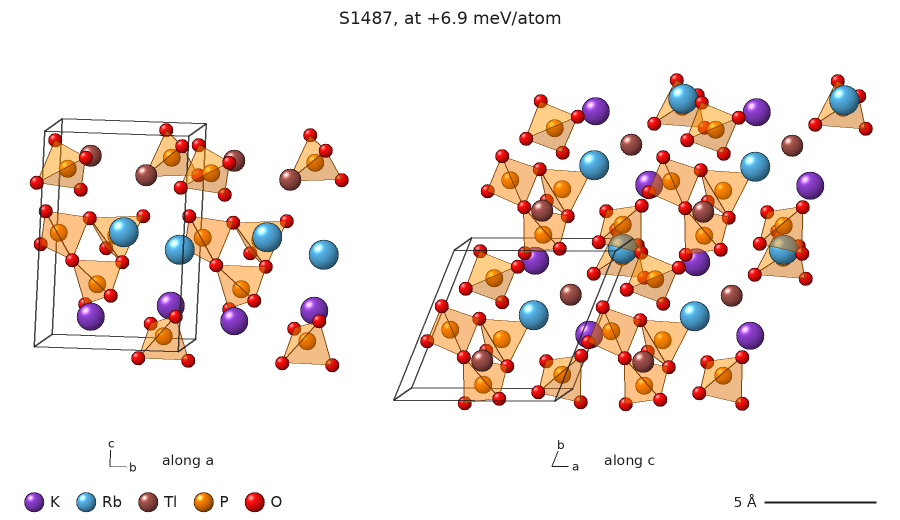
S1487, at +6.9 meV/atom, seen along a (left) and along c (right), with its conventional cell outlined. Polyhedra are drawn round P, and the bonds of Rb, K and Tl are left out.

S1535, with 30 atoms in the cell that was calculated:
P1; a 7.460, b 8.246, c 8.316, α 99.7, β 92.9, γ 93.3
K 0.531 0.617 0.347
K 0.197 0.954 0.679
Rb 0.994 0.810 0.127
Rb 0.337 0.483 0.790
Tl 0.864 0.287 0.020
Tl 0.675 0.147 0.461
P 0.684 0.906 0.752
P 0.830 0.582 0.724
P 0.355 0.246 0.091
P 0.487 0.915 0.050
P 0.026 0.577 0.429
P 0.167 0.247 0.394
O 0.760 0.750 0.820
O 0.602 0.992 0.918
O 0.504 0.365 0.068
O 0.678 0.476 0.634
O 0.951 0.521 0.845
O 0.214 0.196 0.957
O 0.430 0.086 0.151
O 0.270 0.327 0.258
O 0.182 0.686 0.401
O 0.327 0.816 0.964
O 0.609 0.847 0.163
O 0.878 0.535 0.300
O 0.092 0.413 0.489
O 0.951 0.662 0.598
O 0.836 0.019 0.722
O 0.016 0.131 0.316
O 0.298 0.195 0.512
O 0.540 0.853 0.622
Rb has 7 O at 2.83–3.05 Å; K has 7 O at 2.68–3.02 Å; Tl has 7 O at 2.68–3.19 Å; P has 4 O at 1.48–1.62 Å.
Volume 16.75 Å³/atom. Energy +8.2 meV/atom.
By those neighbours, the Rb polyhedra share edges with one another and form isolated groups; the K polyhedra share edges with one another and form isolated groups; the Tl polyhedra share corners with one another and form chains; the P polyhedra share corners with one another and form chains. All the bonds between cations and anions together form a three-dimensional network.

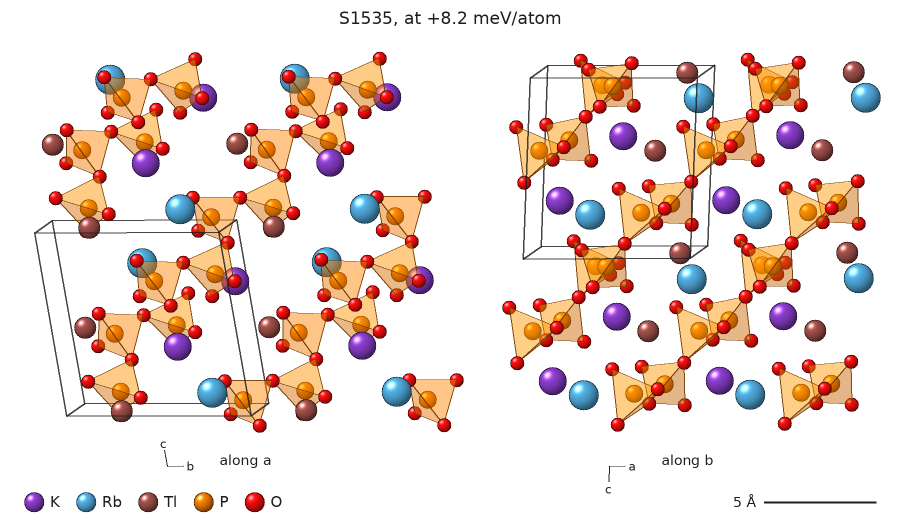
S1535, at +8.2 meV/atom, seen along a (left) and along b (right), with its conventional cell outlined. Polyhedra are drawn round P, and the bonds of Rb, K and Tl are left out.

The lowest state's formation energy from the elements is -2.357 eV per atom. It lies at +1.2 meV/atom against the lowest mixture of the competing phases that were tried. At 0 K in this potential, KRbTlP3O9 is unstable against decomposition into RbPO3, TlPO3 and KPO3. In this potential, at 100, 200, 300 and 450 K KRbTlP3O9 is within 5 meV/atom of KPO3, RbPO3 and TlPO3, which is taken as too close to call; at 600, 750 and 900 K it would not split into KPO3, RbPO3 and TlPO3.
